# Band edges against the vacuum: Y3Ga5B8O24, polymorph F1 (part 1 of 2)

The nominal charges in Y3Ga5B8O24 are Y +3, Ga +3, B +3 and O -2.

## Set-up

The slabs are cut from polymorph F1, in its state F1-1, as DFT relaxed it. The slabs are those of the surface energies, with the same indices.

A crystal's levels have no zero of their own, so a slab ties them to the vacuum. A thin slab's own levels are moved by its faces and by confinement, so the crystal's edges are carried into it instead, by the potential at the cores of the atoms in its middle. The ionisation energy runs from the valence top to the vacuum, and the electron affinity from the conduction bottom. Both depend on the face, through its dipole.

## The crystal

In r²SCAN+rVV10 on a 5×3×3 mesh, VASP printed the potential at each atom's core, and the levels at the k-points of the two edges:

```
 average (electrostatic) potential at core
       1 -28.6943       2 -28.7682       3 -28.7682       4 -28.6943       5 -28.6277
       6 -28.7064       7 -28.7064       8 -28.6277       9-118.7447      10-118.7873
      11-118.8152      12-118.7453      13-118.6611      14-118.7290      15-118.7453
      16-118.8152      17-118.8884      18-118.7057      19-118.7873      20-118.7447
      21-118.6146      22-118.8128      23-118.5741      24-118.8086      25-118.7057
      26-118.8884      27-118.8086      28-118.5741      29-118.7290      30-118.6611
      31-118.8128      32-118.6146      33-115.1447      34-115.2081      35-115.2081
      36-115.1447      37-115.6117      38 -38.0669      39 -38.4830      40 -38.2366

 k-point     6 :       0.4000    0.3333    0.0000
  band No.  band energies     occupation 
    131       3.3046      2.00000
    132       3.3773      2.00000
    133       3.4942      2.00000
    134       9.6592      0.00000
    135       9.7035      0.00000
    136       9.8092      0.00000

 k-point     1 :       0.0000    0.0000    0.0000
  band No.  band energies     occupation 
    131       3.3199      2.00000
    132       3.3442      2.00000
    133       3.4775      2.00000
    134       8.5709      0.00000
    135       9.5897      0.00000
    136       9.6289      0.00000
```

The highest filled level is 3.494 eV and the lowest empty one 8.571, on the crystal's own zero. The band structure of this state, which has more k-points and is given with its DFT results, found its top 0.000 eV above the mesh's, so at 3.494 eV, and a gap of 5.077. Warning: that top and gap are the k-mesh's own, and miss the true edges. The band structure's fine path has a gap of 5.04 eV. With its edges, each ionisation energy is lower by 0.04 eV and each affinity unchanged, which the error bars leave out.

## The (0 1 −1) face

The slab has 80 atoms in 2 repeats of the crystal, and as cut is 10.2 Å thick. No thicker one was run in DFT.

This is VASP's electrostatic energy of an electron, averaged over planes, on the slab's own zero. Each pair is a height above the slab's middle in Å and the energy in eV.

```
−12.26 4.560; −11.76 4.560; −11.26 4.560; −10.76 4.560; −10.26 4.560; −9.76 4.559; −9.26 4.559; −8.76 4.558; −8.26 4.557; −7.76 4.556; −7.26 4.551; −6.76 4.529; −6.26 4.410; −5.76 3.741; −5.26 −0.530; −4.76 −8.230; −4.26 −12.541; −3.76 −8.422; −3.26 −3.982; −2.76 0.578; −2.26 −4.237; −1.76 −10.934; −1.26 −13.494; −0.76 −6.790; −0.26 −0.582; 0.24 −1.611; 0.74 −6.903; 1.24 −12.789; 1.74 −10.081; 2.24 −4.736; 2.74 0.804; 3.24 −3.226; 3.74 −9.980; 4.24 −13.094; 4.74 −7.172; 5.24 0.544; 5.74 4.353; 6.24 4.935; 6.74 5.035; 7.24 5.054; 7.74 5.058; 8.24 5.060; 8.74 5.061; 9.24 5.061; 9.74 5.062; 10.24 5.063; 10.74 5.063; 11.24 5.063; 11.74 5.063; 12.24 5.063
```

The vacuum level, read 1.5 Å from the cell's edge, is 4.560 eV below the slab and 5.063 above it. It changes by 0.000 eV over the next 0.7 Å inward.

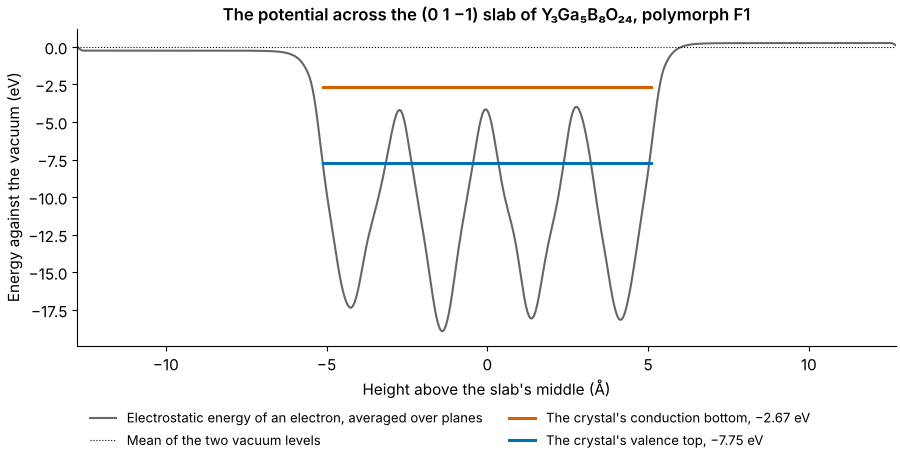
The potential across the (0 1 −1) slab in r²SCAN+rVV10, with the crystal's band edges placed on it. The step at the cell's edge is the dipole correction.

VASP printed the potential at each atom's core, and the levels at the k-points of the slab's highest filled one and its lowest empty one:

```
 average (electrostatic) potential at core
       1 -34.5894       2 -34.5640       3 -34.6082       4 -34.4258       5 -35.1831
       6 -35.1245       7 -35.0442       8 -35.1211       9 -35.1414      10 -35.3188
      11 -35.1631      12 -35.1763      13 -34.3910      14 -34.4222      15 -34.4543
      16 -34.3552      17-124.0131      18-124.2449      19-123.9733      20-123.9695
      21-124.9939      22-124.9168      23-124.8741      24-124.8651      25-124.9564
      26-124.8338      27-124.9723      28-124.6419      29-125.4613      30-125.3741
      31-125.1102      32-125.2778      33-125.0969      34-125.0492      35-125.0474
      36-125.1556      37-125.0861      38-125.0820      39-125.1960      40-125.0791
      41-125.1577      42-125.1979      43-125.1916      44-125.1363      45-125.2630
      46-125.2867      47-125.0777      48-125.2258      49-125.1741      50-125.3408
      51-125.6941      52-125.3139      53-124.4612      54-124.9609      55-124.9525
      56-124.6912      57-124.7138      58-124.6400      59-124.5188      60-124.7446
      61-124.1642      62-123.8834      63-123.9829      64-123.8387      65-121.5793
      66-121.4867      67-121.4493      68-121.9376      69-121.5252      70-121.4528
      71-121.6248      72-121.6079      73-121.7330      74-121.4169      75 -44.9730
      76 -45.1897      77 -44.8322      78 -44.9341      79 -44.5590      80 -44.9751

 k-point     2 :       0.3333    0.0000    0.0000
  band No.  band energies     occupation 
    264      -2.3627      2.00000
    265      -2.2893      2.00000
    266      -2.1855      2.00000
    267       2.8468      0.00000
    268       2.9764      0.00000
    269       3.1650      0.00000

 k-point     1 :       0.0000    0.0000    0.0000
  band No.  band energies     occupation 
    264      -2.3899      2.00000
    265      -2.3719      2.00000
    266      -2.2997      2.00000
    267       1.9885      0.00000
    268       2.3249      0.00000
    269       2.7097      0.00000
```

The potential at each atom's core, in eV, is compared with that at the same site of the crystal. The atoms marked as inner give the shift between the two zeros, and the others show how far the face's influence reaches.

| Atom | Height (Å) | In the slab | In the crystal | Shift | Inner |
| --- | --- | --- | --- | --- | --- |
| O 18 | −4.95 | −124.245 | −118.888 | −5.356 |  |
| O 17 | −4.94 | −124.013 | −118.745 | −5.268 |  |
| O 19 | −4.90 | −123.973 | −118.787 | −5.186 |  |
| O 20 | −4.86 | −123.969 | −118.661 | −5.308 |  |
| O 21 | −4.41 | −124.994 | −118.815 | −6.179 |  |
| B 1 | −4.39 | −34.589 | −28.694 | −5.895 |  |
| O 23 | −4.31 | −124.874 | −118.745 | −6.129 |  |
| O 22 | −4.29 | −124.917 | −118.745 | −6.171 |  |
| Y 75 | −4.22 | −44.973 | −38.067 | −6.906 |  |
| O 24 | −4.21 | −124.865 | −118.815 | −6.050 |  |
| B 2 | −4.21 | −34.564 | −28.768 | −5.796 |  |
| Y 76 | −4.16 | −45.190 | −38.483 | −6.707 |  |
| B 3 | −4.15 | −34.608 | −28.768 | −5.840 |  |
| Ga 65 | −4.13 | −121.579 | −115.145 | −6.435 |  |
| B 4 | −4.08 | −34.426 | −28.694 | −5.732 |  |
| Ga 66 | −3.97 | −121.487 | −115.145 | −6.342 |  |
| O 25 | −3.63 | −124.956 | −118.661 | −6.295 |  |
| O 27 | −3.32 | −124.972 | −118.888 | −6.084 |  |
| O 26 | −3.22 | −124.834 | −118.787 | −6.046 |  |
| O 28 | −3.18 | −124.642 | −118.745 | −5.897 |  |
| O 29 | −2.31 | −125.461 | −118.615 | −6.847 |  |
| O 30 | −2.21 | −125.374 | −118.813 | −6.561 | yes |
| O 31 | −2.07 | −125.110 | −118.729 | −6.381 | yes |
| O 32 | −2.05 | −125.278 | −118.706 | −6.572 | yes |
| B 5 | −1.54 | −35.183 | −28.628 | −6.555 | yes |
| O 33 | −1.46 | −125.097 | −118.809 | −6.288 | yes |
| B 6 | −1.44 | −35.124 | −28.706 | −6.418 | yes |
| O 34 | −1.43 | −125.049 | −118.574 | −6.475 | yes |
| Ga 67 | −1.43 | −121.449 | −115.208 | −6.241 | yes |
| Ga 68 | −1.40 | −121.938 | −115.612 | −6.326 | yes |
| Y 77 | −1.40 | −44.832 | −38.237 | −6.596 | yes |
| Ga 69 | −1.37 | −121.525 | −115.208 | −6.317 | yes |
| O 35 | −1.36 | −125.047 | −118.574 | −6.473 | yes |
| B 7 | −1.36 | −35.044 | −28.706 | −6.338 | yes |
| O 36 | −1.34 | −125.156 | −118.809 | −6.347 | yes |
| B 8 | −1.26 | −35.121 | −28.628 | −6.493 | yes |
| O 37 | −0.75 | −125.086 | −118.706 | −6.380 | yes |
| O 38 | −0.73 | −125.082 | −118.729 | −6.353 | yes |
| O 39 | −0.59 | −125.196 | −118.813 | −6.383 | yes |
| O 40 | −0.43 | −125.079 | −118.615 | −6.465 | yes |
| O 41 | 0.43 | −125.158 | −118.745 | −6.413 | yes |
| O 42 | 0.50 | −125.198 | −118.888 | −6.309 | yes |
| O 43 | 0.50 | −125.192 | −118.787 | −6.404 | yes |
| O 44 | 0.73 | −125.136 | −118.661 | −6.475 | yes |
| B 9 | 1.20 | −35.141 | −28.694 | −6.447 | yes |
| O 45 | 1.27 | −125.263 | −118.815 | −6.448 | yes |
| Ga 70 | 1.28 | −121.453 | −115.145 | −6.308 | yes |
| B 10 | 1.35 | −35.319 | −28.768 | −6.551 | yes |
| O 46 | 1.36 | −125.287 | −118.745 | −6.541 | yes |
| Y 78 | 1.37 | −44.934 | −38.483 | −6.451 | yes |
| Y 79 | 1.37 | −44.559 | −38.067 | −6.492 | yes |
| O 47 | 1.38 | −125.078 | −118.745 | −6.332 | yes |
| B 11 | 1.39 | −35.163 | −28.768 | −6.395 | yes |
| Ga 71 | 1.46 | −121.625 | −115.145 | −6.480 | yes |
| O 48 | 1.46 | −125.226 | −118.815 | −6.411 | yes |
| B 12 | 1.53 | −35.176 | −28.694 | −6.482 | yes |
| O 49 | 2.01 | −125.174 | −118.661 | −6.513 | yes |
| O 50 | 2.18 | −125.341 | −118.787 | −6.553 |  |
| O 51 | 2.18 | −125.694 | −118.888 | −6.806 |  |
| O 52 | 2.26 | −125.314 | −118.745 | −6.569 |  |
| O 53 | 3.14 | −124.461 | −118.615 | −5.847 |  |
| O 54 | 3.36 | −124.961 | −118.813 | −6.148 |  |
| O 55 | 3.55 | −124.953 | −118.729 | −6.224 |  |
| O 56 | 3.59 | −124.691 | −118.706 | −5.986 |  |
| Ga 73 | 3.98 | −121.733 | −115.612 | −6.121 |  |
| Ga 72 | 4.01 | −121.608 | −115.208 | −6.400 |  |
| B 13 | 4.05 | −34.391 | −28.628 | −5.763 |  |
| Ga 74 | 4.10 | −121.417 | −115.208 | −6.209 |  |
| Y 80 | 4.14 | −44.975 | −38.237 | −6.738 |  |
| O 57 | 4.18 | −124.714 | −118.809 | −5.905 |  |
| B 14 | 4.22 | −34.422 | −28.706 | −5.716 |  |
| O 59 | 4.23 | −124.519 | −118.574 | −5.945 |  |
| O 60 | 4.23 | −124.745 | −118.809 | −5.936 |  |
| B 15 | 4.26 | −34.454 | −28.706 | −5.748 |  |
| O 58 | 4.28 | −124.640 | −118.574 | −6.066 |  |
| B 16 | 4.33 | −34.355 | −28.628 | −5.728 |  |
| O 61 | 4.80 | −124.164 | −118.706 | −5.459 |  |
| O 63 | 4.87 | −123.983 | −118.813 | −5.170 |  |
| O 64 | 4.89 | −123.839 | −118.615 | −5.224 |  |
| O 62 | 4.93 | −123.883 | −118.729 | −5.154 |  |

The 36 inner atoms' mean shift is −6.428 eV, with a scatter of 0.089 about a slope that, if it went on, would drop 0.03 eV from the middle to a side.

So the crystal's valence top lies at 3.494 + (−6.428) = −2.934 eV on the slab's zero. The ionisation energy is 4.811 − (−2.934) = 7.745 eV, as the mean of 7.49 below and 8.00 above. The electron affinity is that less the gap, 7.745 − 5.077 = 2.668 eV.

To test the mesh, the slab's starting geometry is run on 3×1×1 and on 4×2×1. The cores' potentials and the planar averages, on each in turn:

```
 average (electrostatic) potential at core
       1 -34.6150       2 -34.5837       3 -34.6508       4 -34.4593       5 -35.2346
       6 -35.1759       7 -35.0906       8 -35.1862       9 -35.1891      10 -35.3880
      11 -35.2122      12 -35.2375      13 -34.3668      14 -34.4681      15 -34.4825
      16 -34.3200      17-124.0322      18-124.2731      19-123.9719      20-123.9770
      21-125.0339      22-124.9411      23-124.9079      24-124.8916      25-124.9874
      26-124.8926      27-125.0046      28-124.7072      29-125.5225      30-125.4271
      31-125.1600      32-125.3472      33-125.1382      34-125.1112      35-125.1006
      36-125.2085      37-125.1340      38-125.1327      39-125.2439      40-125.1427
      41-125.2066      42-125.2462      43-125.2524      44-125.2034      45-125.3015
      46-125.3535      47-125.1251      48-125.2932      49-125.2268      50-125.3970
      51-125.7651      52-125.3696      53-124.4815      54-125.0241      55-124.9781
      56-124.6941      57-124.7367      58-124.6149      59-124.4773      60-124.7969
      61-124.1083      62-123.9058      63-124.0012      64-123.7778      65-121.6238
      66-121.5182      67-121.4943      68-121.9846      69-121.5815      70-121.4959
      71-121.7055      72-121.6035      73-121.7655      74-121.4430      75 -44.9889
      76 -45.2313      77 -44.8857      78 -44.9747      79 -44.5951      80 -44.9425

−11.26 4.572; −9.76 4.571; −8.26 4.571; −6.76 4.543; −5.26 −0.592; −3.76 −8.460; −2.26 −4.294; −0.76 −6.843; 0.74 −6.957; 2.24 −4.788; 3.74 −9.986; 5.24 0.525; 6.74 5.082; 8.24 5.104; 9.74 5.104; 11.24 5.104

 average (electrostatic) potential at core
       1 -34.6155       2 -34.5841       3 -34.6511       4 -34.4594       5 -35.2342
       6 -35.1750       7 -35.0898       8 -35.1855       9 -35.1878      10 -35.3864
      11 -35.2107      12 -35.2363      13 -34.3658      14 -34.4675      15 -34.4817
      16 -34.3192      17-124.0310      18-124.2701      19-123.9713      20-123.9739
      21-125.0332      22-124.9409      23-124.9091      24-124.8923      25-124.9881
      26-124.8935      27-125.0039      28-124.7074      29-125.5224      30-125.4253
      31-125.1596      32-125.3461      33-125.1370      34-125.1102      35-125.0994
      36-125.2068      37-125.1329      38-125.1315      39-125.2415      40-125.1412
      41-125.2046      42-125.2434      43-125.2505      44-125.2017      45-125.2999
      46-125.3511      47-125.1226      48-125.2911      49-125.2250      50-125.3956
      51-125.7625      52-125.3685      53-124.4817      54-125.0238      55-124.9785
      56-124.6937      57-124.7378      58-124.6132      59-124.4764      60-124.7969
      61-124.1034      62-123.9039      63-123.9977      64-123.7766      65-121.6249
      66-121.5202      67-121.4942      68-121.9818      69-121.5808      70-121.4934
      71-121.7024      72-121.6033      73-121.7657      74-121.4427      75 -44.9888
      76 -45.2313      77 -44.8853      78 -44.9737      79 -44.5943      80 -44.9415

−11.26 4.569; −9.76 4.569; −8.26 4.569; −6.76 4.541; −5.26 −0.593; −3.76 −8.461; −2.26 −4.293; −0.76 −6.842; 0.74 −6.955; 2.24 −4.786; 3.74 −9.985; 5.24 0.526; 6.74 5.083; 8.24 5.105; 9.74 5.105; 11.24 5.105
```

The vacuum level less the inner cores' mean is 4.838 − (−98.022) = 102.860 eV on the first, and 4.837 − (−98.020) = 102.857 on the second.

At each point of the relaxation the driver returned the mean vacuum level and the held cores' mean potential, in eV.

| Point | Vacuum | Cores | Difference |
| --- | --- | --- | --- |
| 1 | 4.838 | −98.022 | 102.860 |
| 2 | 4.812 | −97.968 | 102.780 |

For both energies the error in eV is 0.089 for the inner cores' scatter, 0.031 for the field inside, 0.080 for the last step of the relaxation and 0.003 for the mesh, which combine as √(0.089² + 0.031² + 0.080² + 0.003²) = 0.124. The slab's highest filled level lies 0.75 eV above the crystal's valence top. Within the atoms' spheres it is 94% O p, with 97% on the 50% of the atoms that lie within 2.5 Å of the outermost. The slab's lowest empty level lies 0.15 eV below the crystal's conduction bottom. Within the atoms' spheres it is 57% Ga s, 18% O s and 13% O p, with 72% on the 50% of the atoms that lie within 2.5 Å of the outermost.

These are the states per eV and atom near the edges, by slices of height in Å. Energies are in eV from the crystal's valence top.

| Energy | −4.9 to −3.0 | −3.0 to −1.0 | −1.0 to 1.0 | 1.0 to 3.0 | 3.0 to 4.9 |
| --- | --- | --- | --- | --- | --- |
| −2.45 | 0.292 | 0.413 | 0.476 | 0.501 | 0.249 |
| −2.25 | 0.255 | 0.383 | 0.428 | 0.433 | 0.228 |
| −2.05 | 0.323 | 0.522 | 0.522 | 0.462 | 0.285 |
| −1.85 | 0.418 | 0.509 | 0.538 | 0.534 | 0.330 |
| −1.65 | 0.387 | 0.517 | 0.566 | 0.552 | 0.330 |
| −1.45 | 0.470 | 0.570 | 0.671 | 0.635 | 0.440 |
| −1.25 | 0.460 | 0.517 | 0.594 | 0.532 | 0.377 |
| −1.05 | 0.595 | 0.560 | 0.626 | 0.602 | 0.472 |
| −0.85 | 0.754 | 0.659 | 0.636 | 0.574 | 0.555 |
| −0.65 | 0.617 | 0.585 | 0.573 | 0.513 | 0.666 |
| −0.45 | 0.508 | 0.600 | 0.686 | 0.548 | 0.610 |
| −0.25 | 0.496 | 0.592 | 0.682 | 0.527 | 0.581 |
| −0.05 | 0.429 | 0.296 | 0.249 | 0.216 | 0.554 |
| 0.15 | 0.636 | 0.161 | 0.075 | 0.107 | 0.476 |
| 0.35 | 0.646 | 0.126 | 0.039 | 0.102 | 0.544 |
| 0.55 | 0.410 | 0.070 | 0.026 | 0.100 | 0.653 |
| 0.75 | 0.054 | 0.010 | 0.008 | 0.055 | 0.407 |
| 0.95 | 0.000 | 0.000 | 0.000 | 0.004 | 0.030 |
| 3.75 | 0.000 | 0.000 | 0.000 | 0.000 | 0.000 |
| 3.95 | 0.000 | 0.000 | 0.000 | 0.000 | 0.000 |
| 4.15 | 0.000 | 0.000 | 0.000 | 0.000 | 0.000 |
| 4.35 | 0.000 | 0.000 | 0.000 | 0.000 | 0.000 |
| 4.55 | 0.000 | 0.000 | 0.000 | 0.000 | 0.000 |
| 4.75 | 0.001 | 0.003 | 0.003 | 0.004 | 0.016 |
| 4.95 | 0.006 | 0.012 | 0.013 | 0.019 | 0.069 |
| 5.15 | 0.023 | 0.024 | 0.014 | 0.006 | 0.016 |
| 5.35 | 0.029 | 0.028 | 0.017 | 0.006 | 0.013 |
| 5.55 | 0.039 | 0.013 | 0.010 | 0.011 | 0.048 |
| 5.75 | 0.104 | 0.052 | 0.047 | 0.060 | 0.263 |
| 5.95 | 0.170 | 0.106 | 0.085 | 0.077 | 0.179 |
| 6.15 | 0.274 | 0.203 | 0.210 | 0.229 | 0.367 |
| 6.35 | 0.338 | 0.307 | 0.302 | 0.312 | 0.222 |
| 6.55 | 0.683 | 0.431 | 0.383 | 0.365 | 0.312 |
| 6.75 | 0.715 | 0.311 | 0.363 | 0.443 | 0.379 |
| 6.95 | 0.612 | 0.289 | 0.397 | 0.529 | 0.333 |
| 7.15 | 0.280 | 0.232 | 0.285 | 0.351 | 0.218 |
| 7.35 | 0.288 | 0.193 | 0.219 | 0.251 | 0.153 |
| 7.55 | 0.161 | 0.281 | 0.345 | 0.397 | 0.156 |

## The (012) face

The slab has 80 atoms in 2 repeats of the crystal, and as cut is 9.8 Å thick. No thicker one was run in DFT.

This is VASP's electrostatic energy of an electron, averaged over planes, on the slab's own zero. Each pair is a height above the slab's middle in Å and the energy in eV.

```
−12.04 4.185; −11.54 4.185; −11.04 4.185; −10.54 4.184; −10.04 4.184; −9.54 4.184; −9.04 4.183; −8.54 4.183; −8.04 4.182; −7.54 4.179; −7.04 4.161; −6.54 4.048; −6.04 3.266; −5.54 1.666; −5.04 0.028; −4.54 −4.160; −4.04 −6.197; −3.54 −8.614; −3.04 −6.516; −2.54 −6.559; −2.04 −7.671; −1.54 −5.880; −1.04 −6.633; −0.54 −6.955; −0.04 −6.021; 0.46 −8.418; 0.96 −6.005; 1.46 −7.207; 1.96 −7.231; 2.46 −4.823; 2.96 −8.166; 3.46 −6.965; 3.96 −4.577; 4.46 −2.859; 4.96 1.156; 5.46 3.092; 5.96 4.205; 6.46 4.364; 6.96 4.389; 7.46 4.393; 7.96 4.395; 8.46 4.395; 8.96 4.396; 9.46 4.396; 9.96 4.397; 10.46 4.397; 10.96 4.397; 11.46 4.398; 11.96 4.398
```

The vacuum level, read 1.5 Å from the cell's edge, is 4.185 eV below the slab and 4.397 above it. It changes by 0.001 eV over the next 0.7 Å inward.

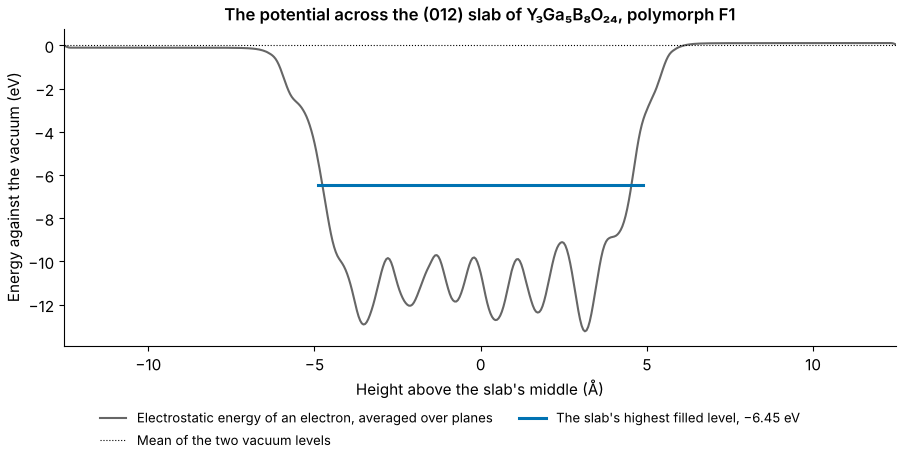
The potential across the (012) slab in r²SCAN+rVV10, with the slab's own highest filled level. The step at the cell's edge is the dipole correction.

VASP printed the potential at each atom's core, and the levels at the k-points of the slab's highest filled one and its lowest empty one:

```
 average (electrostatic) potential at core
       1 -36.3993       2 -35.2678       3 -34.5263       4 -35.7171       5 -36.2407
       6 -35.1109       7 -36.1276       8 -35.1350       9 -35.2640      10 -34.8875
      11 -35.7903      12 -36.2749      13 -35.2959      14 -34.3596      15 -34.6941
      16 -37.0410      17-126.3428      18-124.9540      19-124.6472      20-123.9946
      21-126.5713      22-125.1973      23-123.7313      24-126.1041      25-126.3230
      26-125.6738      27-125.3691      28-126.0113      29-126.4546      30-124.7197
      31-126.2940      32-125.5550      33-126.1038      34-125.4937      35-126.3319
      36-125.1312      37-125.4270      38-125.2257      39-126.0999      40-125.0624
      41-125.2133      42-124.9980      43-125.9323      44-125.4332      45-125.2843
      46-125.0920      47-125.6755      48-125.9891      49-125.3318      50-124.6920
      51-126.0369      52-126.7975      53-125.5223      54-124.5495      55-125.1819
      56-126.3017      57-125.4048      58-124.0086      59-124.2447      60-127.6925
      61-123.5059      62-124.8243      63-124.5629      64-126.6603      65-121.7637
      66-122.0359      67-122.9112      68-121.6672      69-122.2574      70-122.7596
      71-121.2751      72-121.6352      73-122.7560      74-121.3392      75 -45.8412
      76 -44.3896      77 -45.4734      78 -44.8714      79 -45.7803      80 -44.8135

 k-point     1 :       0.0000    0.0000    0.0000
  band No.  band energies     occupation 
    264      -2.4887      2.00000
    265      -2.4681      2.00000
    266      -2.1614      2.00000
    267       0.9435      0.00000
    268       1.3908      0.00000
    269       1.8173      0.00000
```

The potential at each atom's core, in eV, is compared with that at the same site of the crystal. The atoms marked as inner give the shift between the two zeros, and the others show how far the face's influence reaches.

| Atom | Height (Å) | In the slab | In the crystal | Shift | Inner |
| --- | --- | --- | --- | --- | --- |
| O 21 | −5.64 | −126.571 | −118.706 | −7.866 |  |
| B 1 | −5.38 | −36.399 | −28.628 | −7.772 |  |
| O 17 | −4.99 | −126.343 | −118.574 | −7.769 |  |
| O 20 | −4.61 | −123.995 | −118.888 | −5.106 |  |
| O 18 | −4.48 | −124.954 | −118.706 | −6.248 |  |
| O 19 | −4.41 | −124.647 | −118.888 | −5.759 |  |
| Y 75 | −4.12 | −45.841 | −38.483 | −7.358 |  |
| Ga 65 | −4.11 | −121.764 | −115.612 | −6.152 |  |
| B 2 | −4.05 | −35.268 | −28.628 | −6.640 |  |
| O 23 | −3.99 | −123.731 | −118.745 | −4.986 |  |
| B 3 | −3.99 | −34.526 | −28.768 | −5.758 |  |
| O 22 | −3.77 | −125.197 | −118.574 | −6.623 |  |
| O 26 | −3.60 | −125.674 | −118.615 | −7.059 |  |
| Ga 66 | −3.44 | −122.036 | −115.145 | −6.891 |  |
| O 24 | −3.38 | −126.104 | −118.813 | −7.291 |  |
| O 27 | −3.31 | −125.369 | −118.787 | −6.582 |  |
| O 25 | −3.24 | −126.323 | −118.745 | −7.578 |  |
| Ga 67 | −3.04 | −122.911 | −115.208 | −7.703 |  |
| B 4 | −2.57 | −35.717 | −28.706 | −7.011 |  |
| O 28 | −2.50 | −126.011 | −118.809 | −7.203 |  |
| B 5 | −2.35 | −36.241 | −28.694 | −7.546 |  |
| O 29 | −2.28 | −126.455 | −118.815 | −7.639 |  |
| O 30 | −2.23 | −124.720 | −118.661 | −6.059 |  |
| O 31 | −2.23 | −126.294 | −118.729 | −7.565 |  |
| Y 77 | −2.17 | −45.473 | −38.237 | −7.237 |  |
| Y 76 | −2.11 | −44.390 | −38.067 | −6.323 |  |
| O 32 | −1.84 | −125.555 | −118.729 | −6.826 | yes |
| O 33 | −1.79 | −126.104 | −118.661 | −7.443 | yes |
| O 34 | −1.61 | −125.494 | −118.815 | −6.678 | yes |
| B 6 | −1.56 | −35.111 | −28.694 | −6.417 | yes |
| B 7 | −1.33 | −36.128 | −28.706 | −7.421 | yes |
| O 35 | −1.31 | −126.332 | −118.809 | −7.523 | yes |
| Ga 68 | −0.82 | −121.667 | −115.208 | −6.459 | yes |
| O 36 | −0.80 | −125.131 | −118.787 | −6.344 | yes |
| O 37 | −0.78 | −125.427 | −118.615 | −6.812 | yes |
| O 38 | −0.75 | −125.226 | −118.745 | −6.481 | yes |
| Ga 69 | −0.71 | −122.257 | −115.145 | −7.113 | yes |
| O 39 | −0.58 | −126.100 | −118.813 | −7.287 | yes |
| B 8 | −0.05 | −35.135 | −28.768 | −6.367 | yes |
| B 9 | −0.01 | −35.264 | −28.628 | −6.636 | yes |
| O 40 | 0.01 | −125.062 | −118.745 | −6.317 | yes |
| O 41 | 0.01 | −125.213 | −118.574 | −6.639 | yes |
| O 42 | 0.28 | −124.998 | −118.706 | −6.292 | yes |
| O 43 | 0.40 | −125.932 | −118.888 | −7.044 | yes |
| Ga 70 | 0.45 | −122.760 | −115.612 | −7.148 | yes |
| Y 78 | 0.45 | −44.871 | −38.483 | −6.388 | yes |
| O 44 | 0.51 | −125.433 | −118.888 | −6.545 | yes |
| O 45 | 0.63 | −125.284 | −118.706 | −6.579 | yes |
| O 46 | 0.90 | −125.092 | −118.574 | −6.518 | yes |
| O 47 | 0.90 | −125.675 | −118.745 | −6.930 | yes |
| B 10 | 0.92 | −34.888 | −28.628 | −6.260 | yes |
| B 11 | 0.96 | −35.790 | −28.768 | −7.022 | yes |
| O 48 | 1.49 | −125.989 | −118.813 | −7.176 | yes |
| Ga 71 | 1.62 | −121.275 | −115.145 | −6.130 | yes |
| O 49 | 1.66 | −125.332 | −118.745 | −6.587 | yes |
| O 50 | 1.69 | −124.692 | −118.615 | −6.077 | yes |
| O 51 | 1.71 | −126.037 | −118.787 | −7.250 | yes |
| Ga 72 | 1.73 | −121.635 | −115.208 | −6.427 | yes |
| O 52 | 2.09 | −126.797 | −118.809 | −7.989 |  |
| B 12 | 2.19 | −36.275 | −28.706 | −7.569 |  |
| O 53 | 2.37 | −125.522 | −118.815 | −6.707 |  |
| B 13 | 2.40 | −35.296 | −28.694 | −6.602 |  |
| O 54 | 2.82 | −124.549 | −118.661 | −5.888 |  |
| Y 80 | 2.96 | −44.813 | −38.237 | −6.577 |  |
| Y 79 | 2.97 | −45.780 | −38.067 | −7.713 |  |
| O 56 | 3.02 | −126.302 | −118.729 | −7.573 |  |
| O 57 | 3.04 | −125.405 | −118.661 | −6.744 |  |
| O 55 | 3.14 | −125.182 | −118.729 | −6.453 |  |
| O 58 | 3.17 | −124.009 | −118.815 | −5.193 |  |
| O 59 | 3.30 | −124.245 | −118.809 | −5.436 |  |
| B 14 | 3.41 | −34.360 | −28.694 | −5.665 |  |
| B 15 | 3.60 | −34.694 | −28.706 | −5.988 |  |
| Ga 73 | 3.62 | −122.756 | −115.208 | −7.548 |  |
| Ga 74 | 3.93 | −121.339 | −115.145 | −6.195 |  |
| O 62 | 4.27 | −124.824 | −118.745 | −6.080 |  |
| O 61 | 4.29 | −123.506 | −118.615 | −4.891 |  |
| O 63 | 4.31 | −124.563 | −118.813 | −5.750 |  |
| O 60 | 4.57 | −127.692 | −118.787 | −8.905 |  |
| B 16 | 4.95 | −37.041 | −28.768 | −8.273 |  |
| O 64 | 5.10 | −126.660 | −118.745 | −7.915 |  |
